# The vibrations of YbTi6CoSbAuF36

The nominal charges in YbTi6CoSbAuF36 are Yb +3, Ti +4, Co +3, Sb +3, Au +3 and F -1. These are the harmonic vibrations of its low states, in a learned interatomic potential.

## S1, at 0.0 meV/atom

Harmonic phonons, in a supercell of 92 atoms: the mean frequency is 9.25 THz and the highest 24.76 THz.
This small supercell only interpolates most wave vectors, so imaginary modes in it are weak evidence of instability. They came out at q = (0, 0, 0.5), 1.03i THz (its cell is too large to follow); q = (0, 0.5, 0), 0.92i THz (its cell is too large to follow); q = (0, 0.5, 0.5), 0.76i THz (its cell is too large to follow).
On the mesh, 0.5% of the modes came out below 0.3i THz. Imaginary modes count as real in what follows.
The zero-point energy is 57.5 meV/atom. The vibrational free energy is 18.5 meV/atom at 300 K and -226.2 at 900 K, with entropies of 3.01 and 6.01 k per atom.

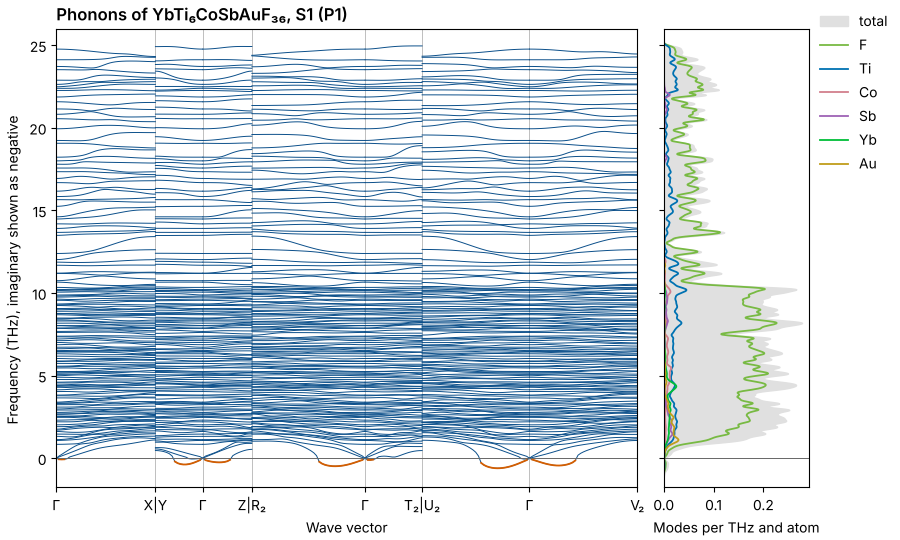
The phonon dispersion of S1, the lowest state, and its density of states by element, from finite displacements in a supercell of 736 atoms in the learned potential, with no splitting of longitudinal and transverse optical modes at Γ. A branch dips to 0.61i THz, but only where it is interpolated: at the wave vectors that the supercell holds, none is imaginary. The search's smaller supercell had given 1.03i THz at q = (0, 0, 0.5), which this one doesn't bear out. The top tenth of the frequency range, which ends near 25.0 THz, is 70% F and 30% Ti by kinetic energy, and the lowest 15% of the modes are 66% F.

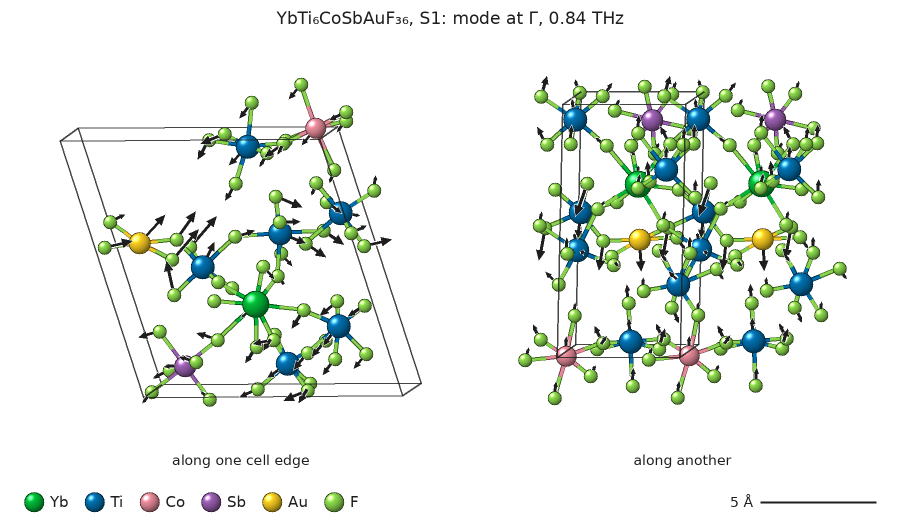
The lowest optical mode at Γ, in S1: 0.84 THz (28 cm⁻¹). By kinetic energy it is 43% F, 37% Au and 14% Ti. The arrows give the atoms' displacements, much enlarged and seen along two edges of the cell. Those under 15% of the largest are left out.

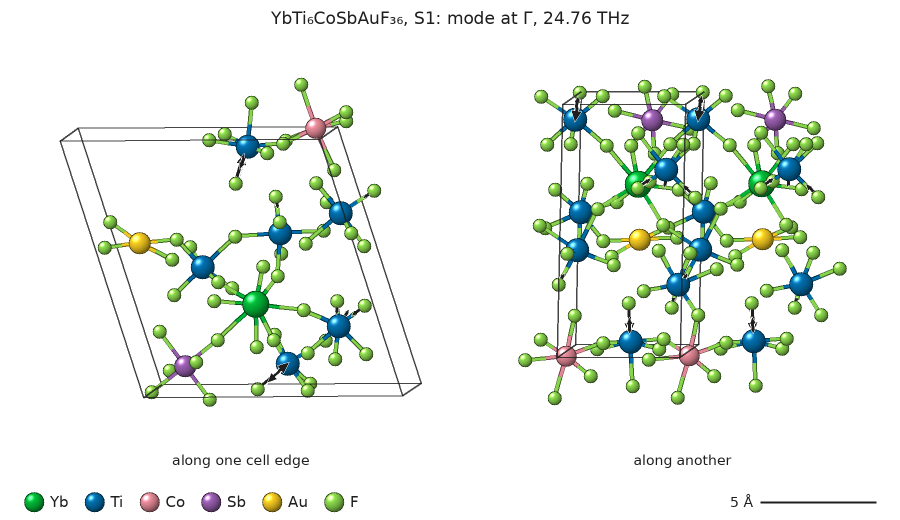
The highest mode at Γ, in S1: 24.76 THz (826 cm⁻¹). By kinetic energy it is 64% F and 35% Ti. The arrows give the atoms' displacements, much enlarged and seen along two edges of the cell. Those under 15% of the largest are left out.

## S5, at +3.3 meV/atom

Harmonic phonons, in a supercell of 92 atoms: the mean frequency is 9.17 THz and the highest 25.07 THz.
This small supercell only interpolates most wave vectors, so imaginary modes in it are weak evidence of instability. They came out at q = (0.5, 0, 0), 1.33i THz (its cell is too large to follow); q = (0.5, 0, 0.5), 1.33i THz (its cell is too large to follow); q = (0, 0.5, 0.5), 1.31i THz (its cell is too large to follow); q = (0, 0.5, 0), 1.31i THz (its cell is too large to follow).
On the mesh, 0.9% of the modes came out below 0.3i THz. Imaginary modes count as real in what follows.
The zero-point energy is 57.0 meV/atom. The vibrational free energy is 17.6 meV/atom at 300 K and -228.8 at 900 K, with entropies of 3.04 and 6.04 k per atom.

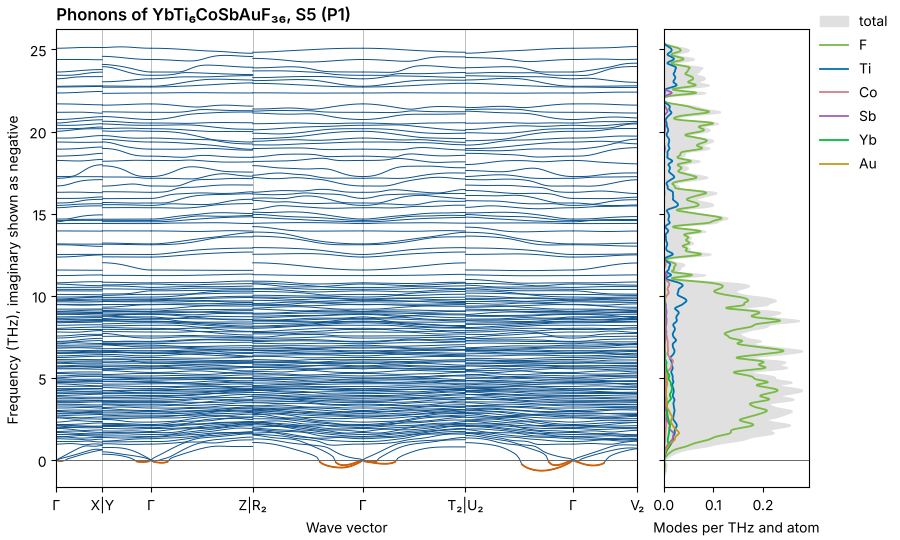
The phonon dispersion of S5, at +3.3 meV/atom, and its density of states by element, from finite displacements in a supercell of 736 atoms in the learned potential, with no splitting of longitudinal and transverse optical modes at Γ. A branch dips to 0.65i THz, but only where it is interpolated: at the wave vectors that the supercell holds, none is imaginary. The search's smaller supercell had given 1.33i THz at q = (0.5, 0, 0), which this one doesn't bear out. The top tenth of the frequency range, which ends near 25.2 THz, is 69% F and 31% Ti by kinetic energy, and the lowest 15% of the modes are 67% F.

## S7, at +3.8 meV/atom

Harmonic phonons, in a supercell of 92 atoms: the mean frequency is 9.28 THz and the highest 24.59 THz.
This small supercell only interpolates most wave vectors, so imaginary modes in it are weak evidence of instability. They came out at q = (0, 0.5, 0.5), 1.43i THz (its cell is too large to follow); q = (0, 0, 0.5), 1.02i THz (its cell is too large to follow); q = (0, 0.5, 0), 0.95i THz (its cell is too large to follow).
On the mesh, 0.6% of the modes came out below 0.3i THz. Imaginary modes count as real in what follows.
The zero-point energy is 57.6 meV/atom. The vibrational free energy is 20.1 meV/atom at 300 K and -221.2 at 900 K, with entropies of 2.94 and 5.94 k per atom.

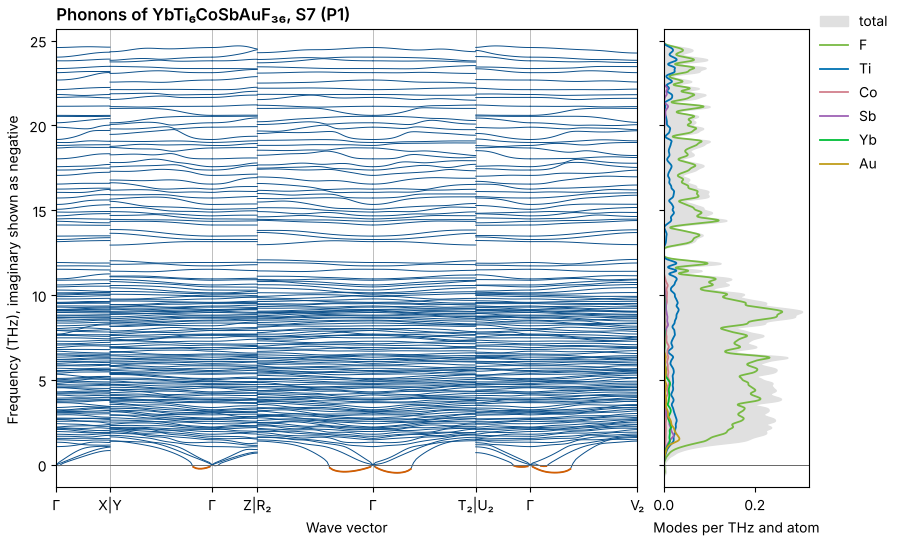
The phonon dispersion of S7, at +3.8 meV/atom, and its density of states by element, from finite displacements in a supercell of 736 atoms in the learned potential, with no splitting of longitudinal and transverse optical modes at Γ. A branch dips to 0.48i THz, but only where it is interpolated: at the wave vectors that the supercell holds, none is imaginary. The search's smaller supercell had given 1.43i THz at q = (0, 0.5, 0.5), which this one doesn't bear out. The top tenth of the frequency range, which ends near 24.7 THz, is 69% F and 29% Ti by kinetic energy, and the lowest 15% of the modes are 63% F.
